# Growing a film: the amorphous limit and substrates: BaSrV3PbO9, polymorph F1

The nominal charges in BaSrV3PbO9 are Ba +2, Sr +2, V +4, Pb +2 and O -2.

Five copies of S1, of 120 atoms each, were melted in the learned potential at 4000 K, which is superheated and no melting point, and held there for 8 ps. Each liquid was relaxed as it stood, and also cooled from 3000 to 800 K at 68.8 K/ps and then relaxed.

To melt it, the crystal was expanded and heated in steps. The slowest element's mean square displacement in each step, as the median of the five, and then in each held liquid over its second half:
```
1200 K  0.36 Å²
1600 K  0.42 Å²
2000 K  0.76 Å²
2500 K  0.85 Å²
3200 K  1.68 Å²
4000 K  7.82 Å²
in the liquids: 13.9 9.7 16.0 17.3 6.6 Å²
```

Energies in meV/atom at 0 K. Strongest Bragg peak (S1 has 0.99; above 0.5 not counted as a glass). Share of the nominal anions bonded to another one.
```
melt  quench   E - E(S1)  V/V(S1)  Bragg peak  paired anions
   1  at once     +156.1     1.28        0.17           0.00
   2  at once     +136.6     1.29        0.14           0.00
   3  at once     +151.8     1.34        0.12           0.00
   4  at once     +194.6     1.30        0.13           0.00
   5  at once     +150.7     1.30        0.13           0.00
   1  cooled       +93.6     1.30        0.15           0.00
   2  cooled      +104.7     1.35        0.13           0.00
   3  cooled      +111.6     1.34        0.13           0.00
   4  cooled      +108.9     1.35        0.13           0.00
   5  cooled       +91.1     1.29        0.13           0.00
at once: 5 glasses, lowest +136.6, mean +158.0, standard deviation 21.8
cooled: 5 glasses, lowest +91.1, mean +102.0, standard deviation 9.2
```

The samples are small and were cooled in picoseconds, so a real amorphous film would lie lower, and the limit is an upper bound. The standard deviation is between melts, and leaves out the error of the potential. Only lattices were compared, with nothing calculated of the interface or of reactions at it. Matches in large cells often arise by chance.

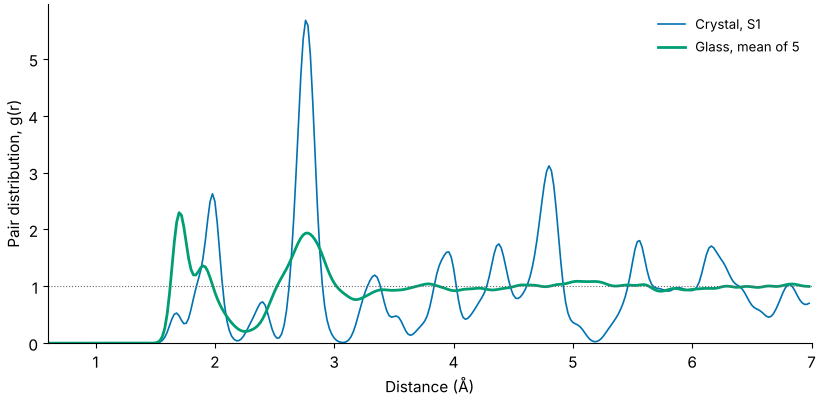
The pair distribution of all atoms in S1 and in the cooled glasses, broadened by 0.05 Å.

Each close polymorph's matches follow. Planes are indexed in the conventional cell on the first line, and a positive strain stretches the film.

```
F1: Pm-3m, a b c 3.874 3.874 3.874, angles 90.0 90.0 90.0, from DFT, at this ordering's positions with shared sites taken as one
substrate  face        film plane  cells, film:substrate  area (Å²)  film's strains (%)
GaP        (0 0 1)     (1 0 0)                       1:1       14.8  -0.72 -0.72
Si         (0 0 1)     (1 0 0)                       1:1       14.8  -0.81 -0.81
CaF2       (0 0 1)     (1 0 0)                       1:1       14.6  -1.20 -1.20
SrTiO3     (0 0 1)     (1 0 0)                       1:1       15.2  +0.59 +0.59
NaCl       (0 0 1)     (1 0 0)                       1:1       15.4  +1.32 +1.32
LiF        (0 0 1)     (1 0 0)                       1:2       15.8  +2.66 +2.66
substrates that match: 14 of 29, the first 6 shown
```

Those substrates' conventional cells, in Å, as relaxed in r²SCAN+rVV10:
```
GaP      F-43m     5.439 5.439 5.439
Si       Fd-3m     5.434 5.434 5.434
CaF2     Fm-3m     5.413 5.413 5.413
SrTiO3   Pm-3m     3.897 3.897 3.897
NaCl     Fm-3m     5.551 5.551 5.551
LiF      Fm-3m     3.977 3.977 3.977
```
